# Inelastic neutron scattering: Sr3Sn2Mo7O28, polymorph S37

The nominal charges in Sr3Sn2Mo7O28 are Sr +2, Sn +4, Mo +6 and O -2.

The phonons here are calculated in the learned interatomic potential that was used for the structure search.

A neutron that creates a phonon loses that phonon's energy, so the scattering at each momentum transfer Q maps the spectrum. For one mode of angular frequency ω and eigenvector e, the strength is |Σ b·exp(−Q·U·Q/2)·(Q·e)/√m|²·(n + 1)·ħ/(2ω). Σ runs over the primitive cell's N atoms, b is the natural element's coherent scattering length in pymatgen's table, U the atom's mean square displacement, m its mass and n the mode's occupation. The dynamical matrix is taken at Q with the atoms' positions in its phases, so e already holds the phase factor through which the atoms interfere. S(Q, E) is the sum of the strengths in an energy bin, averaged over the directions of Q, and divided by N and by the bin's width. Modes under 0.1 THz are left out.

## Polymorph S37

The phonons are the learned potential's, from a supercell of 2440 atoms. In each of 40 shells of Q, 0.25 1/Å thick, 100 vectors were drawn at random. The table gives S(Q, E) in thousandths of fm² per meV and atom, averaged over ranges of Q in 1/Å. Empty rows are skipped. Below the optical modes the scattering comes from few of the vectors, and is the least sure. Warming fills the low modes, but its thermal factor also weakens every one-phonon line, so the warm spectrum can lie under the cold one at high energies.

| Energy (meV) | 20 K, Q 0 to 2 | 20 K, Q 2 to 4 | 20 K, Q 4 to 6 | 20 K, Q 6 to 8 | 20 K, Q 8 to 10 | 300 K, Q 2 to 10 |
| --- | --- | --- | --- | --- | --- | --- |
| 0.0 to 2.6 | 2.7 | 29.6 | 78.9 | 94.7 | 183.1 | 428.8 |
| 2.6 to 5.2 | 5.0 | 50.7 | 148.4 | 236.9 | 332.3 | 513.7 |
| 5.2 to 7.8 | 5.1 | 52.8 | 138.3 | 242.8 | 323.4 | 351.2 |
| 7.8 to 10.4 | 4.6 | 43.9 | 121.2 | 204.8 | 285.8 | 233.2 |
| 10.4 to 13.0 | 3.8 | 33.0 | 92.2 | 161.5 | 227.8 | 149.9 |
| 13.0 to 15.6 | 3.1 | 29.2 | 76.6 | 135.0 | 185.0 | 108.1 |
| 15.6 to 18.2 | 2.6 | 23.7 | 63.1 | 107.7 | 149.0 | 76.5 |
| 18.2 to 20.8 | 2.4 | 22.4 | 57.0 | 102.9 | 144.1 | 65.8 |
| 20.8 to 23.4 | 2.1 | 19.6 | 49.8 | 85.2 | 114.9 | 51.0 |
| 23.4 to 26.0 | 2.0 | 15.8 | 41.5 | 72.5 | 99.2 | 38.7 |
| 26.0 to 28.6 | 1.7 | 12.4 | 32.1 | 56.8 | 79.0 | 29.2 |
| 28.6 to 31.2 | 0.8 | 7.5 | 18.7 | 33.3 | 45.1 | 16.6 |
| 31.2 to 33.8 | 0.8 | 6.5 | 17.0 | 29.4 | 40.5 | 13.5 |
| 33.8 to 36.4 | 1.3 | 10.4 | 27.2 | 47.1 | 65.8 | 20.2 |
| 36.4 to 39.0 | 2.1 | 13.4 | 37.0 | 63.0 | 85.8 | 26.1 |
| 39.0 to 41.6 | 2.6 | 16.0 | 39.4 | 68.2 | 92.9 | 27.4 |
| 41.6 to 44.2 | 3.0 | 17.0 | 39.7 | 68.6 | 97.9 | 26.1 |
| 44.2 to 46.8 | 2.4 | 12.4 | 29.3 | 49.2 | 69.6 | 19.3 |
| 46.8 to 49.4 | 1.8 | 8.9 | 22.1 | 39.0 | 55.3 | 16.5 |
| 49.4 to 52.0 | 1.0 | 5.2 | 12.6 | 21.0 | 31.3 | 9.7 |
| 52.0 to 54.6 | 0.7 | 3.8 | 9.3 | 16.3 | 23.6 | 7.4 |
| 54.6 to 57.2 | 0.8 | 4.4 | 11.1 | 17.6 | 26.0 | 8.6 |
| 57.2 to 59.8 | 0.3 | 1.7 | 4.2 | 6.5 | 10.9 | 3.2 |
| 88.4 to 91.0 | 0.0 | 0.2 | 0.4 | 0.8 | 1.1 | 0.4 |
| 91.0 to 93.6 | 0.1 | 1.4 | 3.6 | 5.9 | 9.4 | 2.9 |
| 93.6 to 96.2 | 0.1 | 1.3 | 3.3 | 6.3 | 8.9 | 2.8 |
| 96.2 to 98.8 | 0.1 | 1.4 | 3.6 | 6.4 | 9.6 | 2.8 |
| 98.8 to 101.4 | 0.1 | 1.4 | 3.6 | 6.6 | 10.1 | 3.0 |
| 101.4 to 104.0 | 0.4 | 2.9 | 6.6 | 12.3 | 17.9 | 5.2 |
| 104.0 to 106.6 | 0.5 | 3.5 | 8.2 | 14.6 | 21.6 | 6.1 |
| 106.6 to 109.2 | 0.2 | 1.6 | 3.9 | 7.0 | 10.4 | 2.9 |
| 109.2 to 111.8 | 0.3 | 2.5 | 6.0 | 10.4 | 15.3 | 4.1 |
| 111.8 to 114.4 | 0.3 | 2.5 | 5.7 | 10.5 | 15.1 | 3.9 |
| 114.4 to 117.0 | 0.3 | 1.4 | 3.6 | 6.3 | 9.2 | 2.4 |
| 117.0 to 119.6 | 0.7 | 3.1 | 7.7 | 13.6 | 20.5 | 5.2 |
| 119.6 to 122.2 | 1.2 | 4.9 | 11.4 | 20.5 | 30.2 | 7.6 |
| 122.2 to 124.8 | 0.4 | 1.7 | 4.2 | 7.3 | 11.0 | 2.7 |
| 124.8 to 127.4 | 0.0 | 0.0 | 0.1 | 0.1 | 0.1 | 0.0 |

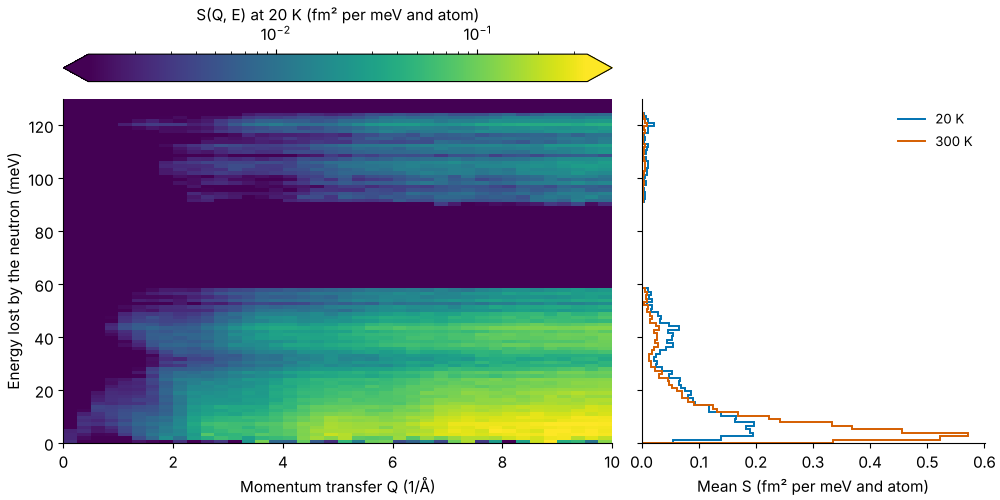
The coherent one-phonon scattering by a powder of S37 at 20 K (left, on a logarithmic scale), and its mean over Q from 2 to 10 1/Å at two temperatures (right). The speckle comes from sampling 100 vectors in each shell of Q.

These are the peaks of the mean spectrum at 20 K. A peak is a bin, 1.30 meV wide, that stands over three combined standard errors above the dip between it and any higher one. The search starts after the first bin that lies wholly above 0.1 THz, and at most the ten highest are listed.

| Energy (meV) | THz | S (fm² per meV and atom) | Standard error of S over ten batches of directions |
| --- | --- | --- | --- |
| 7.2 | 1.73 | 0.1960 | ±0.0033 |
| 18.9 | 4.56 | 0.0865 | ±0.0011 |
| 26.7 | 6.45 | 0.0540 | ±0.0010 |
| 37.1 | 8.96 | 0.0542 | ±0.0007 |
| 41.0 | 9.91 | 0.0554 | ±0.0006 |
| 43.6 | 10.53 | 0.0647 | ±0.0006 |
| 51.4 | 12.42 | 0.0187 | ±0.0005 |
| 54.0 | 13.05 | 0.0175 | ±0.0003 |
| 56.6 | 13.68 | 0.0163 | ±0.0002 |
| 120.3 | 29.09 | 0.0216 | ±0.0002 |

## Limits

As a test, six supercells were drawn from the harmonic phonons' own distribution of displacements, with zero-point motion. This is the rms force that the harmonic constants miss in them, as a share of the whole, at the first of 100, 300 and 600 K where it passes 40%. The test's supercell is smaller than the phonons', and has harmonic constants of its own. A large share need not shift an element's mean frequency much.

| T (K) | All atoms of S37 | O | Sr | Mo | Sn |
| --- | --- | --- | --- | --- | --- |
| 600 | 48% | 55% | 48% | 39% | 38% |

The bars cover the sampling alone. Incoherent scattering, absorption, scattering by several phonons and the modes' widths are left out, as is which Q and E an instrument can reach. With the force constants interpolated between the supercell's own wave vectors, S37 has imaginary modes down to 0.25i THz, which are left out of any sum that meets them. At q = (0, 1/10, 1/10) in the conventional cell's reciprocal axes, interpolation gives 0.25i THz, and a supercell that holds that wave vector gives 0.33 THz. So that mode is an artefact of the interpolation. In S37 48% of the rms force at 600 K isn't harmonic, so its values at that temperature and above are rough. No separate long-range electric term is added to the phonons, so the splitting of longitudinal from transverse optical modes is missing at Γ and rough near it.
